# Growing a film: the amorphous limit and substrates: SbWS4F, polymorph S2

The nominal charges in SbWS4F are Sb +3, W +6, S -2 and F -1.

Five copies of S1, of 126 atoms each, were melted in the learned potential at 4000 K, which is superheated and no melting point, and held there for 8 ps. Each liquid was relaxed as it stood, and also cooled from 3000 to 800 K at 68.8 K/ps and then relaxed.

To melt it, the crystal was expanded and heated in steps. The slowest element's mean square displacement in each step, as the median of the five, and then in each held liquid over its second half:
```
1200 K  0.73 Å²
1600 K  0.40 Å²
2000 K  0.85 Å²
2500 K  1.27 Å²
3200 K  1.56 Å²
4000 K  14.69 Å²
in the liquids: 43.1 34.6 36.2 30.8 38.4 Å²
```

Energies in meV/atom at 0 K. Strongest Bragg peak (S1 has 0.56; above 0.5 not counted as a glass). Share of the nominal anions bonded to another one.
```
melt  quench   E - E(S1)  V/V(S1)  Bragg peak  paired anions
   1  at once     +318.9     1.14        0.13           0.29
   2  at once     +320.5     1.12        0.13           0.34
   3  at once     +381.8     1.15        0.12           0.39
   4  at once     +386.4     1.18        0.13           0.40
   5  at once     +338.0     1.13        0.15           0.34
   1  cooled      +222.7     1.26        0.12           0.09
   2  cooled      +235.5     1.16        0.15           0.20
   3  cooled      +255.1     1.21        0.23           0.11
   4  cooled      +242.2     1.19        0.14           0.13  not fully relaxed
   5  cooled      +242.8     1.20        0.15           0.12
at once: 5 glasses, lowest +318.9, mean +349.1, standard deviation 32.8
cooled: 5 glasses, lowest +222.7, mean +239.7, standard deviation 11.8
```

The samples are small and were cooled in picoseconds, so a real amorphous film would lie lower, and the limit is an upper bound. The standard deviation is between melts, and leaves out the error of the potential. Only lattices were compared, with nothing calculated of the interface or of reactions at it. Matches in large cells often arise by chance.

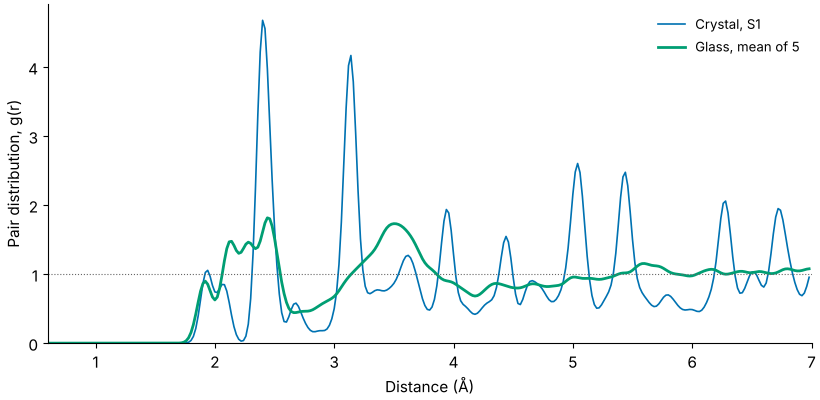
The pair distribution of all atoms in S1 and in the cooled glasses, broadened by 0.05 Å.

Each close polymorph's matches follow. Planes are indexed in the conventional cell on the first line, and a positive strain stretches the film.

```
S2: P1, a b c 5.508 9.431 17.712, angles 84.9 82.1 89.8, from DFT
substrate  face        film plane  cells, film:substrate  area (Å²)  film's strains (%)
SrTiO3     (1 1 1)     (0 0 1)                       1:2       52.6  +1.24 +0.02
Pt         (1 1 1)     (0 0 1)                       1:8       53.5  +2.07 +0.83
AlN        (0 0 0 1)   (0 0 1)                       1:6       50.0  -1.32 -2.51
ZnO        (0 0 0 1)   (0 0 1)                       1:6       54.2  +2.80 +1.56
LaAlO3     (0 0 0 1)   (0 0 1)                       1:2       49.6  -1.69 -2.88
Cu         (1 1 1)     (0 0 1)                      2:19      104.3  +0.81 -0.41
substrates that match: 12 of 29, the first 6 shown
```

```
S8: P1, a b c 5.503 9.441 17.999, angles 100.1 98.6 90.1, from DFT
substrate  face        film plane  cells, film:substrate  area (Å²)  film's strains (%)
SrTiO3     (1 1 1)     (0 0 1)                       1:2       52.6  +1.12 +0.14
Pt         (1 1 1)     (0 0 1)                       1:8       53.5  +1.94 +0.95
AlN        (0 0 0 1)   (0 0 1)                       1:6       50.0  -1.44 -2.39
ZnO        (0 0 0 1)   (0 0 1)                       1:6       54.2  +2.67 +1.68
LaAlO3     (0 0 0 1)   (0 0 1)                       1:2       49.6  -1.82 -2.76
Cu         (1 1 1)     (0 0 1)                      2:19      104.3  +0.68 -0.29
substrates that match: 11 of 29, the first 6 shown
```

```
S1: C2, a b c 35.963 5.468 9.458, angles 90.0 97.4 90.0, from DFT
substrate  face        film plane  cells, film:substrate  area (Å²)  film's strains (%)
SiC        (0 0 0 1)   (1 0 0)                       1:6       49.1  -2.50 -2.63
SrTiO3     (1 1 1)     (1 0 0)                       1:2       52.6  +0.93 +0.78
Pt         (1 1 1)     (1 0 0)                       1:8       53.5  +1.74 +1.60
AlN        (0 0 0 1)   (1 0 0)                       1:6       50.0  -1.63 -1.76
LaAlO3     (0 0 0 1)   (1 0 0)                       1:2       49.6  -2.00 -2.14
ZnO        (0 0 0 1)   (1 0 0)                       1:6       54.2  +2.48 +2.33
substrates that match: 15 of 29, the first 6 shown
```

```
S7: P1, a b c 5.504 9.447 17.923, angles 86.4 82.9 89.4, from DFT
substrate  face        film plane  cells, film:substrate  area (Å²)  film's strains (%)
SrTiO3     (1 1 1)     (0 0 1)                       1:2       52.6  +1.28 -0.09
Pt         (1 1 1)     (0 0 1)                       1:8       53.5  +2.11 +0.72
AlN        (0 0 0 1)   (0 0 1)                       1:6       50.0  -1.28 -2.62
ZnO        (0 0 0 1)   (0 0 1)                       1:6       54.2  +2.84 +1.44
LaAlO3     (0 0 0 1)   (0 0 1)                       1:2       49.6  -1.66 -2.99
Cu         (1 1 1)     (0 0 1)                      2:19      104.3  +0.85 -0.52
substrates that match: 12 of 29, the first 6 shown
```

```
S6: P1, a b c 5.506 9.448 17.998, angles 96.4 96.9 90.6, from DFT
substrate  face        film plane  cells, film:substrate  area (Å²)  film's strains (%)
SrTiO3     (1 1 1)     (0 0 1)                       1:2       52.6  +1.27 -0.13
Pt         (1 1 1)     (0 0 1)                       1:8       53.5  +2.09 +0.68
AlN        (0 0 0 1)   (0 0 1)                       1:6       50.0  -1.29 -2.65
ZnO        (0 0 0 1)   (0 0 1)                       1:6       54.2  +2.82 +1.41
Cu         (1 1 1)     (0 0 1)                      2:19      104.3  +0.83 -0.56
InP        (1 1 1)     (0 0 1)                       2:7      105.0  +1.18 -0.21
substrates that match: 11 of 29, the first 6 shown
```

```
S13: P1, a b c 5.506 9.439 17.904, angles 88.9 81.2 89.8, from DFT
substrate  face        film plane  cells, film:substrate  area (Å²)  film's strains (%)
SrTiO3     (1 1 1)     (0 0 1)                       1:2       52.6  +1.17 +0.06
Pt         (1 1 1)     (0 0 1)                       1:8       53.5  +1.99 +0.87
AlN        (0 0 0 1)   (0 0 1)                       1:6       50.0  -1.39 -2.47
ZnO        (0 0 0 1)   (0 0 1)                       1:6       54.2  +2.73 +1.60
LaAlO3     (0 0 0 1)   (0 0 1)                       1:2       49.6  -1.76 -2.84
Cu         (1 1 1)     (0 0 1)                      2:19      104.3  +0.74 -0.37
substrates that match: 16 of 29, the first 6 shown
```

```
S12: P1, a b c 5.499 9.458 17.956, angles 95.6 97.1 90.5, from DFT
substrate  face        film plane  cells, film:substrate  area (Å²)  film's strains (%)
SrTiO3     (1 1 1)     (0 0 1)                       1:2       52.6  +1.14 +0.01
Pt         (1 1 1)     (0 0 1)                       1:8       53.5  +1.96 +0.83
AlN        (0 0 0 1)   (0 0 1)                       1:6       50.0  -1.42 -2.51
ZnO        (0 0 0 1)   (0 0 1)                       1:6       54.2  +2.70 +1.55
LaAlO3     (0 0 0 1)   (0 0 1)                       1:2       49.6  -1.79 -2.89
Cu         (1 1 1)     (0 0 1)                      2:19      104.3  +0.70 -0.42
substrates that match: 12 of 29, the first 6 shown
```

```
S3: P1, a b c 5.493 9.460 17.703, angles 88.7 84.7 89.8, from DFT
substrate  face        film plane  cells, film:substrate  area (Å²)  film's strains (%)
SrTiO3     (1 1 1)     (0 0 1)                       1:2       52.6  +0.94 +0.30
Pt         (1 1 1)     (0 0 1)                       1:8       53.5  +1.76 +1.11
AlN        (0 0 0 1)   (0 0 1)                       1:6       50.0  -1.61 -2.24
ZnO        (0 0 0 1)   (0 0 1)                       1:6       54.2  +2.50 +1.84
LaAlO3     (0 0 0 1)   (0 0 1)                       1:2       49.6  -1.99 -2.61
Cu         (1 1 1)     (0 0 1)                      2:19      104.3  +0.51 -0.13
substrates that match: 12 of 29, the first 6 shown
```

```
S4: P1, a b c 5.494 9.461 17.955, angles 98.8 95.2 90.2, from DFT
substrate  face        film plane  cells, film:substrate  area (Å²)  film's strains (%)
SrTiO3     (1 1 1)     (0 0 1)                       1:2       52.6  +0.92 +0.28
Pt         (1 1 1)     (0 0 1)                       1:8       53.5  +1.74 +1.09
AlN        (0 0 0 1)   (0 0 1)                       1:6       50.0  -1.63 -2.26
ZnO        (0 0 0 1)   (0 0 1)                       1:6       54.2  +2.47 +1.82
LaAlO3     (0 0 0 1)   (0 0 1)                       1:2       49.6  -2.01 -2.63
Cu         (1 1 1)     (0 0 1)                      2:19      104.3  +0.49 -0.15
substrates that match: 12 of 29, the first 6 shown
```

```
S5: P1, a b c 5.482 9.439 18.210, angles 96.5 98.0 90.3, from DFT
substrate  face        film plane  cells, film:substrate  area (Å²)  film's strains (%)
SiC        (0 0 0 1)   (0 0 1)                       1:6       49.1  -2.23 -2.95
SrTiO3     (1 1 1)     (0 0 1)                       1:2       52.6  +1.20 +0.46
Pt         (1 1 1)     (0 0 1)                       1:8       53.5  +2.02 +1.27
AlN        (0 0 0 1)   (0 0 1)                       1:6       50.0  -1.36 -2.08
LaAlO3     (0 0 0 1)   (0 0 1)                       1:2       49.6  -1.74 -2.46
ZnO        (0 0 0 1)   (0 0 1)                       1:6       54.2  +2.76 +2.00
substrates that match: 15 of 29, the first 6 shown
```

```
S27: P1, a b c 5.495 9.455 17.773, angles 84.9 89.9 89.7, from DFT
substrate  face        film plane  cells, film:substrate  area (Å²)  film's strains (%)
SrTiO3     (1 1 1)     (0 0 1)                       1:2       52.6  +1.08 +0.18
Pt         (1 1 1)     (0 0 1)                       1:8       53.5  +1.90 +0.99
AlN        (0 0 0 1)   (0 0 1)                       1:6       50.0  -1.47 -2.35
ZnO        (0 0 0 1)   (0 0 1)                       1:6       54.2  +2.64 +1.72
LaAlO3     (0 0 0 1)   (0 0 1)                       1:2       49.6  -1.85 -2.73
Cu         (1 1 1)     (0 0 1)                      2:19      104.3  +0.65 -0.25
substrates that match: 14 of 29, the first 6 shown
```

```
S35: P1, a b c 5.467 9.462 18.247, angles 88.2 85.1 89.4, from DFT
substrate  face        film plane  cells, film:substrate  area (Å²)  film's strains (%)
SrTiO3     (1 1 1)     (0 0 1)                       1:2       52.6  +1.39 +0.30
Pt         (1 1 1)     (0 0 1)                       1:8       53.5  +2.21 +1.11
AlN        (0 0 0 1)   (0 0 1)                       1:6       50.0  -1.17 -2.24
LaAlO3     (0 0 0 1)   (0 0 1)                       1:2       49.6  -1.55 -2.61
ZnO        (0 0 0 1)   (0 0 1)                       1:6       54.2  +2.95 +1.84
Cu         (1 1 1)     (0 0 1)                      2:19      104.3  +0.95 -0.13
substrates that match: 12 of 29, the first 6 shown
```

```
S52: P1, a b c 5.474 9.486 18.455, angles 90.9 96.1 90.3, from DFT
substrate  face        film plane  cells, film:substrate  area (Å²)  film's strains (%)
SrTiO3     (1 1 1)     (0 0 1)                       1:2       52.6  +0.92 +0.40
Pt         (1 1 1)     (0 0 1)                       1:8       53.5  +1.74 +1.21
AlN        (0 0 0 1)   (0 0 1)                       1:6       50.0  -1.63 -2.14
ZnO        (0 0 0 1)   (0 0 1)                       1:6       54.2  +2.47 +1.94
LaAlO3     (0 0 0 1)   (0 0 1)                       1:2       49.6  -2.01 -2.52
Cu         (1 1 1)     (0 0 1)                      2:19      104.3  +0.48 -0.04
substrates that match: 12 of 29, the first 6 shown
```

Those substrates' conventional cells, in Å, as relaxed in r²SCAN+rVV10:
```
SrTiO3   Pm-3m     3.897 3.897 3.897
Pt       Fm-3m     3.929 3.929 3.929
AlN      P6_3mc    3.101 3.101 4.969
ZnO      P6_3mc    3.231 3.231 5.201
LaAlO3   R-3c      5.351 5.351 13.075
Cu       Fm-3m     3.561 3.561 3.561
SiC      P6_3mc    3.074 3.074 10.063
InP      F-43m     5.887 5.887 5.887
```
